# Powder patterns and thermal motion: Ca5Mg4H14S2, polymorph F1

DFT here is VASP in r²SCAN+rVV10.

The nominal charges in Ca5Mg4H14S2 are Ca +2, Mg +2, H -1 and S -2.

The phonons here are calculated in the learned interatomic potential that was used for the structure search.

A powder pattern is how a laboratory would recognise the phase. The lines' places follow from the cell by Bragg's law, λ = 2d sin θ, and their strengths from the structure factor F = Σ f·exp(−2π² g·U·g)·exp(2πi g·r), summed over the atoms. Here g is the reciprocal vector of length 1/d, r an atom's place, U its tensor of mean square displacements, and f its scattering strength. For X-rays f starts at the atomic number and falls with sin θ/λ, and for neutrons it's a fixed length, which doesn't grow with the atomic number. Both come from standard tables for neutral, natural atoms. The wavelength is set to λ = 1.5406 Å (copper Kα₁) throughout.

Polymorph F1's values are those of ordering F1-1 (P1, 50 atoms) alone. It stands for 100% of the weight at 300 K, which is its own and that of any other orderings that weren't calculated and are assigned to it. It is periodic, so disorder among the sites isn't included.

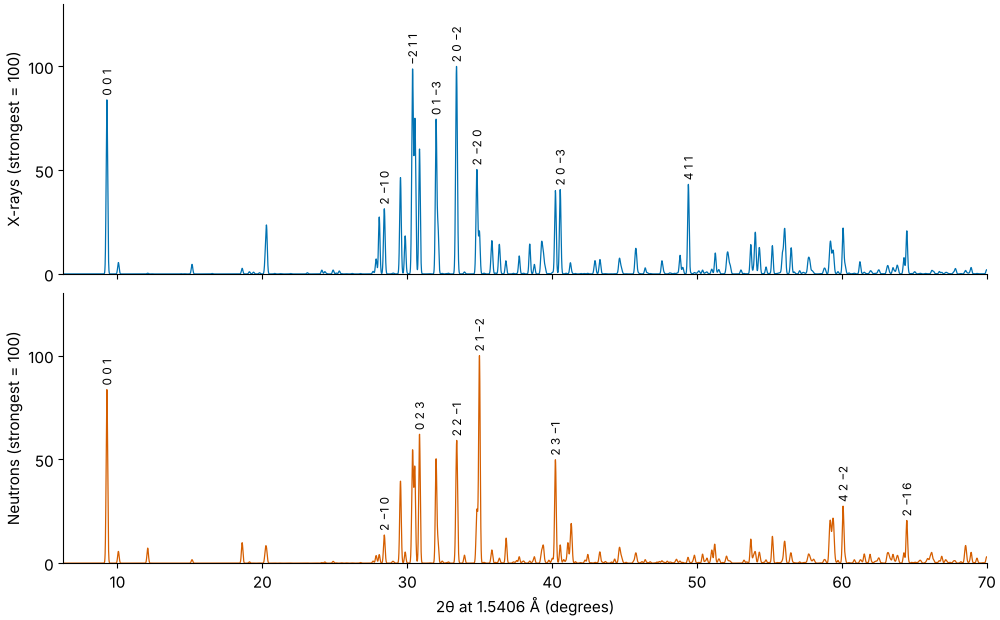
The calculated powder pattern of F1, for X-rays (top) and neutrons (bottom). Lines are given a full width of 0.12°, and some strong peaks are labelled, in the conventional cell of F1, by the reflection that adds the most at their top.

## Polymorph F1

DFT's static cell, in P1, has a = 7.296, b = 9.063 and c = 9.837 Å, with α = 75.2°, β = 79.3° and γ = 78.3°. The thermal strain comes from the learned potential's phonons in twelve strained cells. To first order it is the elastic compliance times Σ E·γ/V, where E is a mode's energy with its zero-point part, γ its Grüneisen tensor and V the volume. At 300 K that gives 1.06%, 1.44% and 1.11% along a, b and c. The cell then has a = 7.373, b = 9.194 and c = 9.946 Å, with α = 75.5°, β = 79.3° and γ = 78.4°, which is 3.8% larger in volume. The fractional coordinates are left as DFT's.

### Thermal motion

An atom of mass m has U = Σ E·e·e*/(m·ω²), averaged over the mesh's wave vectors and summed over the branches, where E is a mode's energy with its zero-point part and e the atom's part of its eigenvector. These come from the learned potential's harmonic phonons, on a mesh of 8×6×6. A finite mesh misses a little of the longest waves' motion. At 300 K the distinct sites have the following, in Å², with B = 8π²U for the mean.

| Element and Wyckoff letter | x | y | z | Least U | Middle | Greatest | Mean U | B |
| --- | --- | --- | --- | --- | --- | --- | --- | --- |
| H a | 0.6634 | 0.6332 | 0.4977 | 0.0178 | 0.0249 | 0.0308 | 0.0245 | 1.93 |
| H a | 0.9404 | 0.7623 | 0.3989 | 0.0215 | 0.0241 | 0.0263 | 0.0240 | 1.89 |
| H a | 0.8726 | 0.1912 | 0.2439 | 0.0180 | 0.0221 | 0.0242 | 0.0214 | 1.69 |
| H a | 0.6149 | 0.7379 | 0.7474 | 0.0190 | 0.0214 | 0.0241 | 0.0215 | 1.70 |
| H a | 0.3561 | 0.9017 | 0.5944 | 0.0196 | 0.0254 | 0.0318 | 0.0256 | 2.02 |
| H a | 0.7833 | 0.4327 | 0.3288 | 0.0179 | 0.0263 | 0.0270 | 0.0237 | 1.88 |
| H a | 0.4889 | 0.4043 | 0.5667 | 0.0145 | 0.0348 | 0.0517 | 0.0337 | 2.66 |
| H a | 0.2772 | 0.1759 | 0.6201 | 0.0188 | 0.0242 | 0.0760 | 0.0396 | 3.13 |
| H a | 0.7003 | 0.4695 | 0.7061 | 0.0159 | 0.0217 | 0.0276 | 0.0217 | 1.72 |
| H a | 0.0945 | 0.1043 | 0.4450 | 0.0239 | 0.0250 | 0.0611 | 0.0367 | 2.90 |
| H a | 0.7762 | 0.1912 | 0.6548 | 0.0188 | 0.0240 | 0.0747 | 0.0392 | 3.09 |
| H a | 0.0330 | 0.6304 | 0.1665 | 0.0195 | 0.0204 | 0.0279 | 0.0226 | 1.78 |
| H a | 0.1739 | 0.1968 | 0.0517 | 0.0173 | 0.0190 | 0.0215 | 0.0193 | 1.52 |
| H a | 0.1155 | 0.9632 | 0.2427 | 0.0190 | 0.0265 | 0.0330 | 0.0262 | 2.07 |
| H a | 0.1761 | 0.4635 | 0.7058 | 0.0154 | 0.0227 | 0.0289 | 0.0223 | 1.76 |
| H a | 0.2333 | 0.6305 | 0.4985 | 0.0179 | 0.0248 | 0.0306 | 0.0244 | 1.93 |
| H a | 0.3756 | 0.1830 | 0.2426 | 0.0187 | 0.0224 | 0.0242 | 0.0218 | 1.72 |
| H a | 0.1052 | 0.7369 | 0.7484 | 0.0190 | 0.0214 | 0.0235 | 0.0213 | 1.68 |
| H a | 0.8542 | 0.9206 | 0.5904 | 0.0218 | 0.0239 | 0.0280 | 0.0246 | 1.94 |
| H a | 0.2996 | 0.4278 | 0.3282 | 0.0182 | 0.0262 | 0.0286 | 0.0243 | 1.92 |
| H a | 0.9916 | 0.4440 | 0.5158 | 0.0154 | 0.0304 | 0.0461 | 0.0307 | 2.42 |
| H a | 0.5932 | 0.1024 | 0.4469 | 0.0235 | 0.0241 | 0.0610 | 0.0362 | 2.86 |
| H a | 0.9799 | 0.2024 | 0.8386 | 0.0207 | 0.0222 | 0.0289 | 0.0240 | 1.89 |
| H a | 0.4397 | 0.8692 | 0.2951 | 0.0215 | 0.0217 | 0.0271 | 0.0234 | 1.85 |
| H a | 0.4637 | 0.1981 | 0.8425 | 0.0207 | 0.0236 | 0.0287 | 0.0243 | 1.92 |
| H a | 0.5320 | 0.6251 | 0.1688 | 0.0202 | 0.0207 | 0.0260 | 0.0223 | 1.76 |
| H a | 0.6670 | 0.1969 | 0.0424 | 0.0185 | 0.0193 | 0.0243 | 0.0207 | 1.64 |
| H a | 0.7419 | 0.9653 | 0.2421 | 0.0192 | 0.0260 | 0.0334 | 0.0262 | 2.07 |
| Mg a | 0.8847 | 0.9974 | 0.3854 | 0.0076 | 0.0110 | 0.0165 | 0.0117 | 0.92 |
| Mg a | 0.7466 | 0.3969 | 0.5306 | 0.0079 | 0.0084 | 0.0118 | 0.0094 | 0.74 |
| Mg a | 0.5760 | 0.6815 | 0.9538 | 0.0081 | 0.0087 | 0.0089 | 0.0086 | 0.68 |
| Mg a | 0.6902 | 0.3042 | 0.8547 | 0.0071 | 0.0162 | 0.0599 | 0.0277 | 2.19 |
| Mg a | 0.3718 | 0.0284 | 0.4114 | 0.0095 | 0.0134 | 0.0156 | 0.0128 | 1.01 |
| Mg a | 0.2535 | 0.3932 | 0.5314 | 0.0081 | 0.0086 | 0.0100 | 0.0089 | 0.70 |
| Mg a | 0.0692 | 0.6824 | 0.9547 | 0.0081 | 0.0086 | 0.0087 | 0.0085 | 0.67 |
| Mg a | 0.1841 | 0.3185 | 0.8700 | 0.0068 | 0.0125 | 0.0175 | 0.0122 | 0.97 |
| S a | 0.2752 | 0.8861 | 0.9421 | 0.0063 | 0.0071 | 0.0129 | 0.0088 | 0.69 |
| S a | 0.8694 | 0.4741 | 0.9778 | 0.0064 | 0.0079 | 0.0117 | 0.0087 | 0.69 |
| S a | 0.7725 | 0.8881 | 0.9442 | 0.0062 | 0.0069 | 0.0127 | 0.0086 | 0.68 |
| S a | 0.3696 | 0.4775 | 0.9701 | 0.0065 | 0.0074 | 0.0099 | 0.0079 | 0.62 |
| Ca a | 0.9512 | 0.0613 | 0.0642 | 0.0060 | 0.0065 | 0.0088 | 0.0071 | 0.56 |
| Ca a | 0.0879 | 0.3470 | 0.2167 | 0.0070 | 0.0091 | 0.0148 | 0.0103 | 0.81 |
| Ca a | 0.4078 | 0.6293 | 0.6653 | 0.0066 | 0.0083 | 0.0091 | 0.0080 | 0.63 |
| Ca a | 0.7383 | 0.7146 | 0.2663 | 0.0073 | 0.0087 | 0.0105 | 0.0088 | 0.70 |
| Ca a | 0.0519 | 0.0148 | 0.6980 | 0.0077 | 0.0086 | 0.0100 | 0.0088 | 0.69 |
| Ca a | 0.4494 | 0.0471 | 0.0761 | 0.0074 | 0.0090 | 0.0095 | 0.0086 | 0.68 |
| Ca a | 0.5947 | 0.3468 | 0.2082 | 0.0066 | 0.0089 | 0.0171 | 0.0109 | 0.86 |
| Ca a | 0.9106 | 0.6480 | 0.6352 | 0.0075 | 0.0081 | 0.0113 | 0.0089 | 0.71 |
| Ca a | 0.2335 | 0.7138 | 0.2673 | 0.0072 | 0.0088 | 0.0108 | 0.0090 | 0.71 |
| Ca a | 0.5537 | 0.0186 | 0.6979 | 0.0079 | 0.0083 | 0.0120 | 0.0094 | 0.74 |

| T (K) | Mean U of H | Mean U of Mg | Mean U of S | Mean U of Ca |
| --- | --- | --- | --- | --- |
| 0 | 0.0199 | 0.0038 | 0.0028 | 0.0026 |
| 100 | 0.0209 | 0.0054 | 0.0038 | 0.0038 |
| 200 | 0.0231 | 0.0087 | 0.0060 | 0.0063 |
| 300 | 0.0259 | 0.0125 | 0.0085 | 0.0090 |
| 400 | 0.0294 | 0.0163 | 0.0111 | 0.0118 |
| 600 | 0.0376 | 0.0241 | 0.0164 | 0.0175 |
| 900 | 0.0515 | 0.0360 | 0.0244 | 0.0261 |

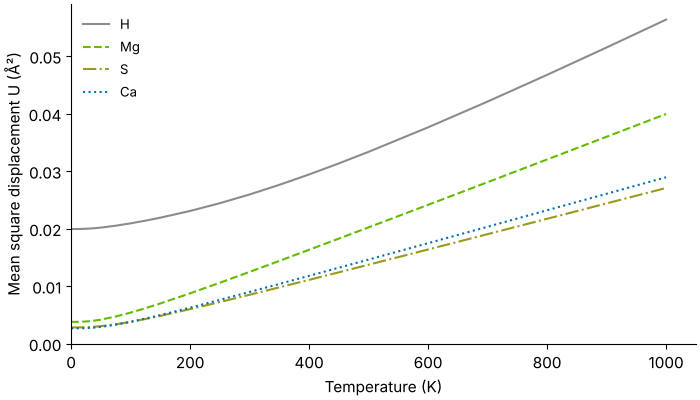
The harmonic mean square displacement along one direction in F1, averaged over directions and over each element's atoms. What remains at 0 K is zero-point motion.

### The strongest X-ray line, worked through

For 0 0 1, d = 9.5293 Å, so 2θ = 9.27° and sin θ/λ = 0.0525 per Å. Each element's sum is over its atoms in the calculated cell of 50, and holds their phases and thermal factors.

| Element | f (electrons) | Sum, real part | Imaginary part |
| --- | --- | --- | --- |
| H | 0.96 | −7.146 | 1.603 |
| Mg | 11.47 | −0.351 | −1.281 |
| S | 15.43 | 3.837 | −1.023 |
| Ca | 19.01 | 0.254 | 1.274 |

Adding f times each sum gives |F| = 53.4 electrons. The line's strength is |F|² times the number of equivalent reflections, 2, times the Lorentz and polarisation factor (1 + cos²2θ)/(sin²θ·cos θ) = 303.1. Neutrons have the same form without the factor 1 + cos²2θ.

### Lines

From 2θ = 3.1° to 70°, 205 distinct reflections reach 1% of the strongest for X-rays or for neutrons. These are the 150 strongest. Reflections that overlap are listed apart.

| h k l | d (Å) | 2θ (°) | Equivalents | X-ray F (electrons) | X-ray strength (strongest = 100) | Neutron F (fm) | Neutron strength (strongest = 100) |
| --- | --- | --- | --- | --- | --- | --- | --- |
| 0 0 1 | 9.5293 | 9.27 | 2 | 53.4 | 100.0 | 38.2 | 100.0 |
| 0 1 0 | 8.7804 | 10.07 | 2 | 14.8 | 6.6 | 10.8 | 6.8 |
| 0 1 1 | 7.3156 | 12.09 | 2 | 4.5 | 0.4 | 14.6 | 8.7 |
| 0 1 −1 | 5.8440 | 15.15 | 2 | 20.6 | 5.5 | 8.8 | 2.0 |
| 0 0 2 | 4.7647 | 18.61 | 2 | 19.5 | 3.2 | 26.1 | 11.8 |
| 0 2 0 | 4.3902 | 20.21 | 2 | 37.0 | 9.8 | 22.0 | 7.1 |
| 0 2 1 | 4.3727 | 20.29 | 2 | 58.6 | 24.4 | 21.5 | 6.8 |
| 0 2 −1 | 3.6888 | 24.11 | 2 | 21.0 | 2.2 | 5.6 | 0.3 |
| 2 1 2 | 3.2019 | 27.84 | 2 | 34.4 | 4.4 | 16.5 | 2.2 |
| 2 0 −1 | 3.1991 | 27.87 | 2 | 34.8 | 4.4 | 16.7 | 2.2 |
| 0 0 3 | 3.1764 | 28.07 | 2 | 95.1 | 32.7 | 25.0 | 4.9 |
| 2 2 1 | 3.1403 | 28.40 | 2 | 75.9 | 20.3 | 33.8 | 8.7 |
| 2 −1 0 | 3.1361 | 28.44 | 2 | 75.5 | 20.0 | 33.7 | 8.7 |
| 2 2 0 | 3.0236 | 29.52 | 2 | 94.2 | 28.8 | 58.8 | 24.6 |
| 2 −1 1 | 3.0207 | 29.55 | 2 | 94.6 | 28.9 | 59.0 | 24.7 |
| 0 3 1 | 2.9900 | 29.86 | 2 | 83.1 | 21.8 | 30.3 | 6.4 |
| 2 2 2 | 2.9430 | 30.35 | 2 | 144.8 | 64.1 | 72.3 | 35.3 |
| −2 1 1 | 2.9388 | 30.39 | 2 | 144.6 | 63.7 | 72.4 | 35.2 |
| 0 3 0 | 2.9268 | 30.52 | 2 | 147.2 | 65.3 | 87.4 | 51.0 |
| 0 2 −2 | 2.9220 | 30.57 | 2 | 104.3 | 32.7 | 28.9 | 5.6 |
| 0 2 3 | 2.8963 | 30.85 | 2 | 156.0 | 71.8 | 106.6 | 74.3 |
| 0 1 −3 | 2.7954 | 31.99 | 2 | 179.6 | 87.9 | 98.9 | 59.7 |
| 0 3 2 | 2.7842 | 32.12 | 2 | 98.7 | 26.3 | 45.0 | 12.3 |
| 2 1 3 | 2.6831 | 33.37 | 2 | 132.0 | 43.3 | 55.2 | 17.2 |
| 2 0 −2 | 2.6809 | 33.40 | 2 | 132.1 | 43.3 | 55.5 | 17.4 |
| 2 2 −1 | 2.6785 | 33.43 | 2 | 102.1 | 25.8 | 64.7 | 23.5 |
| 2 −1 2 | 2.6770 | 33.45 | 2 | 102.4 | 25.9 | 64.9 | 23.7 |
| 0 3 −1 | 2.6385 | 33.95 | 2 | 21.8 | 1.1 | 29.0 | 4.6 |
| 2 3 1 | 2.5772 | 34.78 | 2 | 122.0 | 33.8 | 56.9 | 16.9 |
| 2 −2 0 | 2.5735 | 34.83 | 2 | 122.1 | 33.8 | 57.0 | 17.0 |
| 2 2 3 | 2.5689 | 34.90 | 2 | 25.9 | 1.5 | 25.7 | 3.4 |
| −2 1 2 | 2.5656 | 34.94 | 2 | 25.6 | 1.5 | 25.9 | 3.5 |
| 2 0 3 | 2.5629 | 34.98 | 2 | 70.9 | 11.3 | 105.6 | 57.7 |
| 2 1 −2 | 2.5624 | 34.99 | 2 | 70.9 | 11.3 | 105.8 | 57.9 |
| 2 3 2 | 2.5054 | 35.81 | 2 | 71.9 | 11.0 | 28.3 | 4.0 |
| −2 2 1 | 2.5015 | 35.87 | 2 | 72.1 | 11.1 | 28.3 | 4.0 |
| 2 3 0 | 2.4706 | 36.33 | 2 | 67.2 | 9.3 | 18.0 | 1.6 |
| 2 −2 1 | 2.4678 | 36.38 | 2 | 67.1 | 9.3 | 18.2 | 1.6 |
| 0 1 4 | 2.4399 | 36.81 | 2 | 60.7 | 7.4 | 19.8 | 1.8 |
| 0 3 3 | 2.4385 | 36.83 | 2 | 9.8 | 0.2 | 52.0 | 12.7 |
| 0 0 4 | 2.3823 | 37.73 | 2 | 73.4 | 10.3 | 27.9 | 3.5 |
| 0 2 −3 | 2.3390 | 38.46 | 2 | 97.0 | 17.1 | 16.6 | 1.2 |
| 0 2 4 | 2.3206 | 38.77 | 2 | 55.3 | 5.5 | 29.0 | 3.6 |
| 2 3 3 | 2.2936 | 39.25 | 2 | 77.7 | 10.5 | 31.0 | 4.0 |
| −2 2 2 | 2.2903 | 39.31 | 2 | 78.1 | 10.6 | 31.0 | 4.0 |
| 2 2 −2 | 2.2857 | 39.39 | 2 | 54.2 | 5.1 | 33.4 | 4.6 |
| 2 −1 3 | 2.2851 | 39.40 | 2 | 54.9 | 5.2 | 33.1 | 4.6 |
| 0 3 −2 | 2.2788 | 39.51 | 2 | 49.7 | 4.2 | 12.0 | 0.6 |
| 0 4 1 | 2.2510 | 40.02 | 2 | 22.6 | 0.9 | 23.8 | 2.3 |
| 2 3 −1 | 2.2409 | 40.21 | 2 | 123.6 | 25.2 | 88.4 | 31.4 |
| 2 −2 2 | 2.2392 | 40.24 | 2 | 123.2 | 25.0 | 87.7 | 30.9 |
| 2 1 4 | 2.2233 | 40.54 | 2 | 124.8 | 25.2 | 35.7 | 5.1 |
| 2 0 −3 | 2.2217 | 40.57 | 2 | 124.4 | 25.1 | 35.3 | 4.9 |
| 0 4 0 | 2.1951 | 41.09 | 2 | 6.4 | 0.1 | 54.7 | 11.6 |
| 0 4 2 | 2.1863 | 41.26 | 2 | 63.0 | 6.2 | 36.1 | 5.0 |
| 2 2 4 | 2.1841 | 41.30 | 2 | 12.1 | 0.2 | 53.9 | 11.1 |
| −2 1 3 | 2.1818 | 41.35 | 2 | 12.3 | 0.2 | 53.7 | 11.0 |
| 2 0 4 | 2.1275 | 42.45 | 2 | 10.8 | 0.2 | 26.3 | 2.5 |
| 2 1 −3 | 2.1269 | 42.47 | 2 | 11.0 | 0.2 | 26.4 | 2.5 |
| 2 4 1 | 2.1051 | 42.93 | 2 | 56.3 | 4.5 | 7.5 | 0.2 |
| 2 −3 0 | 2.1023 | 42.99 | 2 | 56.1 | 4.5 | 7.6 | 0.2 |
| 2 4 2 | 2.0892 | 43.27 | 2 | 44.5 | 2.8 | 15.8 | 0.9 |
| 0 3 4 | 2.0880 | 43.30 | 2 | 52.0 | 3.8 | 35.6 | 4.5 |
| −2 3 1 | 2.0862 | 43.34 | 2 | 44.0 | 2.7 | 16.1 | 0.9 |
| 0 4 −1 | 2.0424 | 44.32 | 2 | 9.5 | 0.1 | 26.5 | 2.4 |
| 2 3 4 | 2.0291 | 44.62 | 2 | 57.4 | 4.3 | 38.2 | 4.9 |
| −2 2 3 | 2.0265 | 44.68 | 2 | 57.2 | 4.3 | 38.6 | 5.0 |
| 2 4 0 | 2.0235 | 44.75 | 2 | 38.1 | 1.9 | 23.6 | 1.8 |
| 2 −3 1 | 2.0213 | 44.80 | 2 | 37.8 | 1.8 | 24.4 | 2.0 |
| 2 4 3 | 1.9819 | 45.74 | 2 | 85.2 | 9.0 | 33.7 | 3.6 |
| −2 3 2 | 1.9791 | 45.81 | 2 | 86.0 | 9.1 | 33.6 | 3.6 |
| 0 1 5 | 1.9545 | 46.42 | 2 | 53.7 | 3.4 | 25.3 | 2.0 |
| 0 2 5 | 1.9097 | 47.58 | 2 | 79.9 | 7.2 | 20.0 | 1.2 |
| 2 1 5 | 1.8643 | 48.81 | 2 | 72.5 | 5.6 | 14.8 | 0.6 |
| 2 0 −4 | 1.8632 | 48.84 | 2 | 71.9 | 5.5 | 14.0 | 0.6 |
| 2 2 5 | 1.8578 | 48.99 | 2 | 44.0 | 2.1 | 9.6 | 0.3 |
| −2 1 4 | 1.8561 | 49.04 | 2 | 44.6 | 2.1 | 9.1 | 0.2 |
| 0 4 −2 | 1.8444 | 49.37 | 2 | 6.9 | 0.0 | 31.8 | 2.8 |
| 4 1 1 | 1.8433 | 49.40 | 2 | 222.4 | 51.4 | 14.7 | 0.6 |
| 0 4 4 | 1.8289 | 49.82 | 2 | 25.7 | 0.7 | 38.1 | 4.0 |
| 4 1 2 | 1.8099 | 50.38 | 2 | 33.7 | 1.1 | 30.8 | 2.6 |
| 4 1 0 | 1.8096 | 50.39 | 2 | 33.1 | 1.1 | 31.2 | 2.6 |
| 0 5 1 | 1.7996 | 50.69 | 2 | 31.7 | 1.0 | 31.9 | 2.7 |
| 0 3 5 | 1.7886 | 51.02 | 2 | 52.1 | 2.6 | 50.1 | 6.7 |
| 0 1 −5 | 1.7824 | 51.21 | 2 | 27.1 | 0.7 | 58.3 | 9.0 |
| 0 5 2 | 1.7808 | 51.26 | 2 | 108.8 | 11.3 | 33.0 | 2.9 |
| 0 5 0 | 1.7561 | 52.04 | 2 | 52.6 | 2.6 | 35.5 | 3.3 |
| 2 5 2 | 1.7545 | 52.08 | 2 | 89.4 | 7.4 | 13.2 | 0.4 |
| −2 4 1 | 1.7523 | 52.16 | 2 | 89.1 | 7.3 | 13.2 | 0.4 |
| 2 5 1 | 1.7496 | 52.24 | 2 | 57.9 | 3.1 | 15.5 | 0.6 |
| 2 −4 0 | 1.7475 | 52.31 | 2 | 57.7 | 3.0 | 16.1 | 0.7 |
| 0 5 3 | 1.7052 | 53.71 | 2 | 140.0 | 16.8 | 74.9 | 13.7 |
| 2 4 −2 | 1.6965 | 54.01 | 2 | 120.0 | 12.2 | 34.4 | 2.9 |
| 2 −3 3 | 1.6955 | 54.04 | 2 | 120.0 | 12.2 | 34.5 | 2.9 |
| 2 5 0 | 1.6890 | 54.27 | 2 | 103.0 | 8.9 | 38.7 | 3.6 |
| 2 −4 1 | 1.6873 | 54.33 | 2 | 103.8 | 9.0 | 39.0 | 3.6 |
| 0 3 −4 | 1.6748 | 54.77 | 2 | 68.8 | 3.9 | 23.7 | 1.3 |
| 0 5 −1 | 1.6626 | 55.20 | 2 | 131.2 | 13.9 | 79.5 | 14.8 |
| 0 4 −3 | 1.6435 | 55.90 | 2 | 119.2 | 11.1 | 23.2 | 1.2 |
| 2 4 5 | 1.6404 | 56.01 | 2 | 144.4 | 16.3 | 58.7 | 7.9 |
| −2 3 4 | 1.6386 | 56.08 | 2 | 143.9 | 16.1 | 58.3 | 7.8 |
| 0 4 5 | 1.6289 | 56.44 | 2 | 56.5 | 2.4 | 38.6 | 3.4 |
| 0 1 6 | 1.6273 | 56.51 | 2 | 133.5 | 13.6 | 39.4 | 3.5 |
| 0 2 6 | 1.6122 | 57.08 | 2 | 49.7 | 1.8 | 18.3 | 0.7 |
| 2 2 6 | 1.5974 | 57.66 | 2 | 78.2 | 4.5 | 33.6 | 2.5 |
| −2 1 5 | 1.5963 | 57.71 | 2 | 78.5 | 4.5 | 34.4 | 2.6 |
| 4 1 4 | 1.5947 | 57.77 | 2 | 66.1 | 3.2 | 26.8 | 1.6 |
| 4 1 −2 | 1.5939 | 57.80 | 2 | 66.8 | 3.2 | 27.0 | 1.6 |
| 4 4 2 | 1.5701 | 58.76 | 2 | 58.9 | 2.4 | 26.5 | 1.5 |
| 4 −2 0 | 1.5680 | 58.85 | 2 | 58.8 | 2.4 | 27.0 | 1.5 |
| 4 4 1 | 1.5607 | 59.15 | 2 | 106.7 | 7.9 | 84.5 | 15.0 |
| 4 3 −1 | 1.5594 | 59.20 | 2 | 74.3 | 3.8 | 19.3 | 0.8 |
| 4 −2 1 | 1.5588 | 59.23 | 2 | 107.6 | 8.0 | 85.6 | 15.4 |
| 4 −1 3 | 1.5586 | 59.24 | 2 | 74.1 | 3.8 | 19.2 | 0.8 |
| 4 3 4 | 1.5560 | 59.35 | 2 | 115.3 | 9.1 | 90.4 | 17.1 |
| −4 1 2 | 1.5541 | 59.42 | 2 | 115.2 | 9.1 | 90.1 | 17.0 |
| 4 0 4 | 1.5389 | 60.07 | 2 | 131.8 | 11.6 | 84.2 | 14.6 |
| 4 2 −2 | 1.5388 | 60.08 | 2 | 131.8 | 11.6 | 84.3 | 14.6 |
| 4 4 3 | 1.5381 | 60.11 | 2 | 71.6 | 3.4 | 44.0 | 4.0 |
| −4 2 1 | 1.5359 | 60.20 | 2 | 70.4 | 3.3 | 43.4 | 3.9 |
| 2 3 −4 | 1.5124 | 61.24 | 2 | 73.4 | 3.4 | 13.3 | 0.4 |
| 2 −2 5 | 1.5122 | 61.25 | 2 | 73.3 | 3.4 | 13.5 | 0.4 |
| 0 1 −6 | 1.5055 | 61.55 | 2 | 34.9 | 0.8 | 47.0 | 4.4 |
| 0 6 1 | 1.4971 | 61.93 | 2 | 33.8 | 0.7 | 46.2 | 4.2 |
| 2 6 1 | 1.4847 | 62.51 | 2 | 47.8 | 1.4 | 30.7 | 1.8 |
| 2 −5 0 | 1.4832 | 62.58 | 2 | 48.3 | 1.4 | 30.9 | 1.8 |
| 2 6 3 | 1.4722 | 63.10 | 2 | 54.2 | 1.8 | 18.4 | 0.6 |
| 4 4 4 | 1.4715 | 63.13 | 2 | 6.8 | 0.0 | 40.5 | 3.1 |
| −2 5 2 | 1.4705 | 63.18 | 2 | 53.8 | 1.7 | 18.0 | 0.6 |
| −4 2 2 | 1.4694 | 63.23 | 2 | 6.4 | 0.0 | 40.6 | 3.1 |
| 0 6 0 | 1.4634 | 63.52 | 2 | 74.5 | 3.3 | 48.0 | 4.4 |
| 4 1 5 | 1.4582 | 63.77 | 2 | 54.4 | 1.7 | 26.2 | 1.3 |
| 4 1 −3 | 1.4575 | 63.81 | 2 | 54.5 | 1.7 | 26.6 | 1.3 |
| 0 3 −5 | 1.4563 | 63.87 | 2 | 64.0 | 2.4 | 36.6 | 2.5 |
| 0 4 6 | 1.4482 | 64.27 | 2 | 82.7 | 3.9 | 49.1 | 4.5 |
| 4 3 −2 | 1.4480 | 64.28 | 2 | 70.4 | 2.8 | 20.7 | 0.8 |
| 4 −1 4 | 1.4475 | 64.30 | 2 | 71.0 | 2.9 | 20.4 | 0.8 |
| 2 −1 6 | 1.4441 | 64.47 | 2 | 143.4 | 11.7 | 79.0 | 11.5 |
| 2 2 −5 | 1.4439 | 64.48 | 2 | 143.2 | 11.7 | 78.6 | 11.4 |
| 2 6 4 | 1.4166 | 65.88 | 2 | 11.1 | 0.1 | 32.0 | 1.8 |
| −2 5 3 | 1.4150 | 65.96 | 2 | 10.8 | 0.1 | 31.3 | 1.8 |
| 4 5 1 | 1.4125 | 66.10 | 2 | 4.1 | 0.0 | 40.9 | 3.0 |
| 4 −3 1 | 1.4107 | 66.19 | 2 | 4.1 | 0.0 | 42.3 | 3.2 |
| −4 3 1 | 1.4082 | 66.32 | 2 | 47.7 | 1.2 | 30.0 | 1.6 |
| 0 2 −6 | 1.3977 | 66.89 | 2 | 42.5 | 0.9 | 47.4 | 3.9 |
| 2 6 −1 | 1.3684 | 68.52 | 2 | 40.9 | 0.8 | 50.4 | 4.3 |
| 2 −5 2 | 1.3674 | 68.57 | 2 | 41.2 | 0.8 | 50.3 | 4.3 |
| 0 0 7 | 1.3613 | 68.92 | 2 | 82.4 | 3.4 | 58.2 | 5.7 |
| 0 3 7 | 1.3545 | 69.32 | 2 | 20.6 | 0.2 | 39.6 | 2.6 |
| 2 5 −3 | 1.3431 | 69.99 | 2 | 71.0 | 2.4 | 47.2 | 3.7 |

## Limits

As a test, six supercells were drawn from the harmonic phonons' own distribution of displacements, with zero-point motion. This is the rms force that the harmonic constants miss in them, as a share of the whole, at the first of 100, 300 and 600 K where it passes 40%. The test's supercell is smaller than the phonons', and has harmonic constants of its own. A large share need not shift an element's mean frequency much.

| T (K) | All atoms of F1 | H | Mg | S | Ca |
| --- | --- | --- | --- | --- | --- |
| 100 | 35% | 31% | 44% | 23% | 39% |
| 300 | 45% | 41% | 58% | 27% | 41% |

Texture, absorption, anomalous scattering and diffuse scattering are left out. Each ordering is periodic, so lines that come only from its order would be weaker, broader or absent in a disordered sample. In F1 45% of the rms force at 300 K isn't harmonic, so its values at that temperature and above are rough. For Mg in F1 44% of the rms force isn't harmonic at 100 K, so that element's motion is rough from there. No separate long-range electric term is added to the phonons, so the splitting of longitudinal from transverse optical modes is missing at Γ and rough near it. Ordinary hydrogen gives neutrons a large incoherent background, and the deuteride's strengths would differ.
